# The melt: density, structure, diffusion, conductivity and viscosity: KLuBr4, polymorph S2

The nominal charges in KLuBr4 are K +1, Lu +3 and Br -1.

Classical molecular dynamics of the melt in a learned interatomic potential, with diffusion from mean squared displacements and viscosity from the Green–Kubo relation. A melt has no memory of a polymorph, so this holds for the composition. The box holds 216 atoms for 82 ps, so the melt cannot part into two liquids or lose a gas as a real one might, and diffusion in so small a box is somewhat too slow. The nuclei are classical, and the potential has no explicit electrons.

A box of 216 atoms was melted at 1593 K and drawn out into a cube. Copies were run at 1.05, 1.2 and 1.35 times 1100 K, from which a slab of polymorph S2 showed signs of melting beside its melt in the runs on the crystal. The melting point may lie well below that. Each settled for 12 ps and was measured for 20 ps at zero pressure, and then ran for 50 ps at its mean volume with a weak thermostat. The time step was 3 fs.

A run is left out if it swelled to over 2.5 times the volume of the crystal at rest, as when something boils off, or if its volume drifted steadily by over 6% from the first three tenths of the measured stretch to the last three. So is any run hotter than one that swelled.

| T (K) | Volume over the crystal's | Drift (%) | Kept |
| --- | --- | --- | --- |
| 1160 | 1.42 ± 0.03 | 3.5 | yes |
| 1320 | 1.52 ± 0.04 | 3.8 | yes |
| 1480 | 1.50 ± 0.02 | 3.4 | yes |

At 1160, 1320 and 1480 K the volume still changed by over 3%, so the values there are rough.

## Density and heat capacity

The enthalpy is measured from the crystal at rest, whose volume is 33.66 Å³ per atom. Errors are from five blocks, and are doubled, since a melt's blocks are correlated. The density is 1.66054 × 88.947/V, where 88.947 is the mean atomic mass.

| T set (K) | T found (K) | Enthalpy (meV/atom) | V (Å³/atom) | Density (g/cm³) |
| --- | --- | --- | --- | --- |
| 1160 | 1166 | 429.1 ± 4.1 | 47.72 ± 1.09 | 3.095 ± 0.071 |
| 1320 | 1328 | 487.2 ± 10.5 | 51.16 ± 1.19 | 2.887 ± 0.067 |
| 1480 | 1476 | 528.0 ± 10.2 | 50.35 ± 0.71 | 2.934 ± 0.041 |

A melt that is still settling, or boiling, shows a drift. These are successive tenths of each measured stretch, as the enthalpy and V.

| Tenth | 1160 K | 1320 K | 1480 K |
| --- | --- | --- | --- |
| 1 | 432.8, 47.13 | 472.9, 48.90 | 520.5, 50.26 |
| 2 | 433.2, 47.83 | 464.3, 50.14 | 507.2, 48.92 |
| 3 | 444.5, 47.54 | 488.6, 49.54 | 514.8, 49.19 |
| 4 | 415.6, 45.39 | 493.9, 51.11 | 530.8, 49.86 |
| 5 | 417.6, 46.02 | 484.9, 52.32 | 535.5, 49.99 |
| 6 | 427.2, 47.31 | 491.3, 52.67 | 512.6, 51.05 |
| 7 | 436.8, 48.49 | 496.7, 52.80 | 536.1, 50.83 |
| 8 | 429.6, 49.56 | 505.4, 52.26 | 546.1, 50.57 |
| 9 | 425.2, 50.02 | 478.7, 51.37 | 543.8, 50.31 |
| 10 | 428.6, 47.91 | 494.9, 50.54 | 532.5, 52.51 |

A straight line's slope is Σ (T − T̄) y / Σ (T − T̄)², with the temperatures found, and its error is from the points' errors or their scatter, whichever is larger. With y = ln V the expansion is 8.50/48083 = 177 ± 155 × 10⁻⁶/K, and with y the enthalpy the heat capacity is 15366/48083 = 0.3196 meV/K per atom, or 3.71 ± 0.41 k.

## Structure

g(r) is the density of one element's atoms at a distance r from another's, over their mean density. It was gathered in steps of 0.05 Å, and is printed in steps of 0.1 Å from the first that isn't empty.

At 1160 K:

| r (Å) | K–K | K–Br | K–Lu | Br–Br | Br–Lu | Lu–Lu |
| --- | --- | --- | --- | --- | --- | --- |
| 2.35 | 0 | 0 | 0 | 0 | 0.22 | 0 |
| 2.45 | 0 | 0 | 0 | 0 | 2.01 | 0 |
| 2.55 | 0 | 0.01 | 0 | 0 | 6.49 | 0 |
| 2.65 | 0 | 0.06 | 0 | 0 | 9.24 | 0 |
| 2.75 | 0 | 0.31 | 0 | 0 | 8.66 | 0 |
| 2.85 | 0 | 0.84 | 0 | 0 | 5.96 | 0 |
| 2.95 | 0 | 1.63 | 0 | 0.02 | 3.61 | 0 |
| 3.05 | 0 | 2.22 | 0 | 0.07 | 2.08 | 0 |
| 3.15 | 0 | 2.49 | 0 | 0.24 | 1.26 | 0 |
| 3.25 | 0 | 2.54 | 0 | 0.48 | 0.72 | 0 |
| 3.35 | 0.03 | 2.48 | 0 | 0.84 | 0.41 | 0.04 |
| 3.45 | 0.04 | 2.24 | 0.02 | 1.32 | 0.29 | 0.13 |
| 3.55 | 0.06 | 1.92 | 0.06 | 1.76 | 0.23 | 0.30 |
| 3.65 | 0.05 | 1.72 | 0.13 | 2.06 | 0.19 | 0.58 |
| 3.75 | 0.12 | 1.52 | 0.27 | 2.20 | 0.15 | 0.86 |
| 3.85 | 0.17 | 1.29 | 0.47 | 2.27 | 0.17 | 1.25 |
| 3.95 | 0.21 | 1.20 | 0.63 | 2.18 | 0.15 | 1.39 |
| 4.05 | 0.30 | 1.08 | 0.84 | 2.01 | 0.17 | 1.51 |
| 4.15 | 0.36 | 0.94 | 1.03 | 1.82 | 0.18 | 1.77 |
| 4.25 | 0.34 | 0.93 | 1.39 | 1.60 | 0.20 | 1.70 |
| 4.35 | 0.42 | 0.81 | 1.79 | 1.38 | 0.25 | 1.66 |
| 4.45 | 0.49 | 0.77 | 1.79 | 1.22 | 0.29 | 1.42 |
| 4.55 | 0.60 | 0.76 | 1.92 | 1.06 | 0.32 | 0.97 |
| 4.65 | 0.80 | 0.73 | 2.03 | 0.94 | 0.39 | 0.97 |
| 4.75 | 0.88 | 0.78 | 2.08 | 0.84 | 0.43 | 0.84 |
| 4.85 | 0.82 | 0.73 | 2.06 | 0.78 | 0.48 | 0.67 |
| 4.95 | 0.90 | 0.72 | 1.93 | 0.74 | 0.60 | 0.77 |
| 5.05 | 0.91 | 0.73 | 2.02 | 0.75 | 0.64 | 0.74 |
| 5.15 | 0.99 | 0.75 | 1.87 | 0.80 | 0.66 | 0.74 |
| 5.25 | 1.14 | 0.78 | 1.78 | 0.86 | 0.80 | 0.64 |
| 5.35 | 1.26 | 0.78 | 1.76 | 0.88 | 0.86 | 0.57 |
| 5.45 | 1.23 | 0.81 | 1.65 | 0.94 | 0.91 | 0.58 |
| 5.55 | 1.26 | 0.83 | 1.69 | 0.91 | 0.95 | 0.54 |
| 5.65 | 1.36 | 0.87 | 1.55 | 0.88 | 1.06 | 0.51 |
| 5.75 | 1.34 | 0.90 | 1.50 | 0.80 | 1.12 | 0.47 |
| 5.85 | 1.30 | 0.92 | 1.37 | 0.79 | 1.15 | 0.41 |
| 5.95 | 1.25 | 0.97 | 1.28 | 0.76 | 1.19 | 0.32 |

At 1320 K:

| r (Å) | K–K | K–Br | K–Lu | Br–Br | Br–Lu | Lu–Lu |
| --- | --- | --- | --- | --- | --- | --- |
| 2.25 | 0 | 0 | 0 | 0 | 0.02 | 0 |
| 2.35 | 0 | 0 | 0 | 0 | 0.42 | 0 |
| 2.45 | 0 | 0 | 0 | 0 | 3.02 | 0 |
| 2.55 | 0 | 0.02 | 0 | 0 | 7.40 | 0 |
| 2.65 | 0 | 0.15 | 0 | 0 | 9.45 | 0 |
| 2.75 | 0 | 0.41 | 0 | 0 | 8.27 | 0 |
| 2.85 | 0 | 1.02 | 0 | 0.01 | 5.69 | 0 |
| 2.95 | 0 | 1.64 | 0 | 0.02 | 3.34 | 0 |
| 3.05 | 0 | 2.27 | 0 | 0.11 | 1.96 | 0 |
| 3.15 | 0.02 | 2.52 | 0 | 0.27 | 1.17 | 0.01 |
| 3.25 | 0.02 | 2.54 | 0.01 | 0.56 | 0.71 | 0.01 |
| 3.35 | 0.04 | 2.43 | 0.02 | 0.93 | 0.49 | 0.05 |
| 3.45 | 0.05 | 2.12 | 0.04 | 1.34 | 0.32 | 0.16 |
| 3.55 | 0.18 | 1.93 | 0.08 | 1.64 | 0.29 | 0.34 |
| 3.65 | 0.12 | 1.76 | 0.24 | 1.94 | 0.19 | 0.64 |
| 3.75 | 0.10 | 1.43 | 0.34 | 2.05 | 0.20 | 0.78 |
| 3.85 | 0.28 | 1.39 | 0.46 | 2.10 | 0.19 | 1.12 |
| 3.95 | 0.20 | 1.15 | 0.67 | 2.07 | 0.18 | 1.32 |
| 4.05 | 0.28 | 1.11 | 0.87 | 1.96 | 0.19 | 1.43 |
| 4.15 | 0.35 | 0.98 | 1.19 | 1.77 | 0.20 | 1.49 |
| 4.25 | 0.44 | 0.93 | 1.37 | 1.60 | 0.25 | 1.51 |
| 4.35 | 0.55 | 0.82 | 1.73 | 1.41 | 0.29 | 1.28 |
| 4.45 | 0.60 | 0.79 | 1.77 | 1.25 | 0.30 | 1.32 |
| 4.55 | 0.67 | 0.79 | 1.98 | 1.14 | 0.32 | 1.01 |
| 4.65 | 0.80 | 0.78 | 1.92 | 1.01 | 0.38 | 0.91 |
| 4.75 | 0.83 | 0.74 | 2.03 | 0.96 | 0.40 | 0.75 |
| 4.85 | 0.88 | 0.79 | 2.03 | 0.88 | 0.49 | 0.66 |
| 4.95 | 1.06 | 0.73 | 1.95 | 0.86 | 0.56 | 0.62 |
| 5.05 | 0.97 | 0.73 | 1.82 | 0.84 | 0.62 | 0.69 |
| 5.15 | 1.04 | 0.77 | 1.73 | 0.84 | 0.69 | 0.69 |
| 5.25 | 1.08 | 0.77 | 1.81 | 0.87 | 0.76 | 0.60 |
| 5.35 | 1.11 | 0.79 | 1.78 | 0.89 | 0.86 | 0.59 |
| 5.45 | 1.11 | 0.82 | 1.72 | 0.92 | 0.90 | 0.57 |
| 5.55 | 1.17 | 0.82 | 1.72 | 0.89 | 0.97 | 0.55 |
| 5.65 | 1.23 | 0.85 | 1.62 | 0.86 | 1.01 | 0.43 |
| 5.75 | 1.26 | 0.91 | 1.50 | 0.83 | 1.11 | 0.42 |
| 5.85 | 1.07 | 0.97 | 1.41 | 0.80 | 1.15 | 0.40 |
| 5.95 | 1.19 | 1.02 | 1.24 | 0.78 | 1.19 | 0.44 |

At 1480 K:

| r (Å) | K–K | K–Br | K–Lu | Br–Br | Br–Lu | Lu–Lu |
| --- | --- | --- | --- | --- | --- | --- |
| 2.25 | 0 | 0 | 0 | 0 | 0.03 | 0 |
| 2.35 | 0 | 0 | 0 | 0 | 0.55 | 0 |
| 2.45 | 0 | 0.01 | 0 | 0 | 3.18 | 0 |
| 2.55 | 0 | 0.02 | 0 | 0 | 7.30 | 0 |
| 2.65 | 0 | 0.14 | 0 | 0 | 9.17 | 0 |
| 2.75 | 0 | 0.48 | 0 | 0 | 7.77 | 0 |
| 2.85 | 0 | 0.95 | 0 | 0.01 | 5.13 | 0 |
| 2.95 | 0 | 1.72 | 0 | 0.06 | 3.15 | 0 |
| 3.05 | 0 | 2.31 | 0 | 0.13 | 1.95 | 0 |
| 3.15 | 0.01 | 2.32 | 0 | 0.32 | 1.19 | 0 |
| 3.25 | 0.01 | 2.34 | 0.01 | 0.61 | 0.78 | 0.02 |
| 3.35 | 0.05 | 2.28 | 0.02 | 0.94 | 0.50 | 0.04 |
| 3.45 | 0.06 | 2.15 | 0.05 | 1.25 | 0.36 | 0.11 |
| 3.55 | 0.08 | 1.82 | 0.11 | 1.72 | 0.28 | 0.27 |
| 3.65 | 0.11 | 1.63 | 0.19 | 1.88 | 0.24 | 0.45 |
| 3.75 | 0.21 | 1.47 | 0.30 | 1.95 | 0.21 | 0.63 |
| 3.85 | 0.26 | 1.29 | 0.51 | 2.03 | 0.24 | 0.91 |
| 3.95 | 0.31 | 1.18 | 0.68 | 2.01 | 0.23 | 1.16 |
| 4.05 | 0.38 | 1.06 | 0.86 | 1.88 | 0.24 | 1.26 |
| 4.15 | 0.40 | 0.95 | 1.07 | 1.74 | 0.26 | 1.32 |
| 4.25 | 0.52 | 0.91 | 1.34 | 1.57 | 0.27 | 1.26 |
| 4.35 | 0.70 | 0.88 | 1.35 | 1.43 | 0.31 | 1.29 |
| 4.45 | 0.77 | 0.81 | 1.67 | 1.23 | 0.35 | 1.23 |
| 4.55 | 0.79 | 0.83 | 1.73 | 1.15 | 0.36 | 1.01 |
| 4.65 | 0.71 | 0.78 | 1.78 | 1.03 | 0.45 | 1.06 |
| 4.75 | 0.86 | 0.78 | 1.96 | 0.93 | 0.45 | 0.95 |
| 4.85 | 0.91 | 0.75 | 1.93 | 0.89 | 0.52 | 0.93 |
| 4.95 | 1.08 | 0.76 | 1.93 | 0.88 | 0.57 | 0.90 |
| 5.05 | 0.99 | 0.79 | 1.85 | 0.85 | 0.66 | 0.78 |
| 5.15 | 1.00 | 0.76 | 1.78 | 0.89 | 0.71 | 0.88 |
| 5.25 | 1.14 | 0.78 | 1.71 | 0.88 | 0.78 | 0.66 |
| 5.35 | 1.14 | 0.78 | 1.80 | 0.90 | 0.87 | 0.70 |
| 5.45 | 1.02 | 0.81 | 1.82 | 0.89 | 0.92 | 0.66 |
| 5.55 | 1.14 | 0.84 | 1.74 | 0.89 | 0.98 | 0.53 |
| 5.65 | 1.15 | 0.87 | 1.55 | 0.84 | 1.03 | 0.62 |
| 5.75 | 1.21 | 0.93 | 1.47 | 0.83 | 1.10 | 0.47 |
| 5.85 | 1.14 | 0.96 | 1.31 | 0.80 | 1.12 | 0.45 |
| 5.95 | 1.14 | 0.98 | 1.40 | 0.80 | 1.19 | 0.48 |

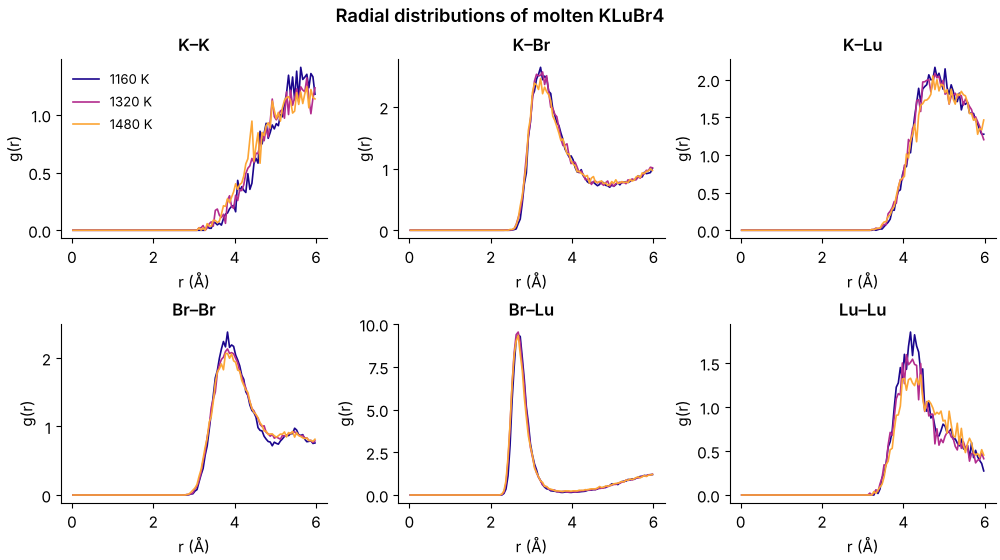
The radial distribution of each pair of elements in molten KLuBr4, at 1160, 1320 and 1480 K.

The number of neighbours is the integral of 4πr²ρ g(r) out to the minimum after the first peak, on the finer steps. A peak under 0.8 doesn't count, and a pair is left out unless g(r), smoothed, then falls to under 1 and under 0.6 of the peak within the range gathered.

| T (K) | Pair | Peak (Å) | Height | Minimum (Å) | Of the second round the first | Of the first round the second |
| --- | --- | --- | --- | --- | --- | --- |
| 1160 | K–Br | 3.23 | 2.6 | 4.95 | 7.25 | 1.81 |
| 1320 | K–Br | 3.28 | 2.6 | 5.05 | 7.16 | 1.79 |
| 1480 | K–Br | 3.23 | 2.5 | 4.90 | 6.70 | 1.67 |
| 1160 | Br–Br | 3.83 | 2.4 | 5.00 | 7.42 | 7.42 |
| 1160 | Br–Lu | 2.68 | 9.4 | 4.00 | 1.43 | 5.72 |
| 1320 | Br–Lu | 2.68 | 9.5 | 3.95 | 1.36 | 5.45 |
| 1480 | Br–Lu | 2.68 | 9.3 | 3.80 | 1.33 | 5.32 |
| 1320 | Lu–Lu | 4.08 | 1.6 | 5.85 | 1.70 | 1.70 |

## Diffusion

The mean squared displacement of K, in Å²:

| Time (ps) | 1160 K | 1320 K | 1480 K |
| --- | --- | --- | --- |
| 0.1 | 0.59 | 0.68 | 0.75 |
| 0.2 | 1.56 | 1.83 | 2.04 |
| 0.3 | 2.43 | 2.91 | 3.25 |
| 0.4 | 3.20 | 3.91 | 4.36 |
| 0.7 | 5.15 | 6.60 | 7.30 |
| 1.2 | 7.94 | 10.84 | 11.69 |
| 1.9 | 11.49 | 16.56 | 17.60 |
| 3.1 | 17.04 | 25.90 | 27.56 |
| 5.0 | 25.67 | 40.22 | 42.89 |
| 7.5 | 37.69 | 58.23 | 63.76 |
| 10.0 | 48.76 | 75.14 | 83.88 |
| 12.5 | 58.86 | 90.83 | 103.40 |
| 15.0 | 69.11 | 107.15 | 122.60 |
| 17.5 | 80.29 | 121.64 | 138.38 |
| 20.0 | 92.49 | 138.31 | 158.57 |

The mean squared displacement of Br, in Å²:

| Time (ps) | 1160 K | 1320 K | 1480 K |
| --- | --- | --- | --- |
| 0.1 | 0.27 | 0.31 | 0.34 |
| 0.2 | 0.68 | 0.82 | 0.90 |
| 0.3 | 1.08 | 1.34 | 1.49 |
| 0.4 | 1.43 | 1.83 | 2.06 |
| 0.7 | 2.54 | 3.45 | 3.89 |
| 1.2 | 4.26 | 6.06 | 6.91 |
| 1.9 | 6.34 | 9.29 | 10.80 |
| 3.1 | 9.32 | 14.11 | 16.86 |
| 5.0 | 13.48 | 20.96 | 25.19 |
| 7.5 | 18.71 | 29.26 | 36.00 |
| 10.0 | 23.52 | 36.44 | 46.05 |
| 12.5 | 27.81 | 43.61 | 56.85 |
| 15.0 | 32.25 | 49.80 | 68.08 |
| 17.5 | 36.48 | 55.18 | 79.24 |
| 20.0 | 41.59 | 60.63 | 89.84 |

The mean squared displacement of Lu, in Å²:

| Time (ps) | 1160 K | 1320 K | 1480 K |
| --- | --- | --- | --- |
| 0.1 | 0.11 | 0.13 | 0.14 |
| 0.2 | 0.29 | 0.34 | 0.38 |
| 0.3 | 0.49 | 0.59 | 0.66 |
| 0.4 | 0.67 | 0.83 | 0.94 |
| 0.7 | 1.29 | 1.72 | 1.96 |
| 1.2 | 2.31 | 3.24 | 3.75 |
| 1.9 | 3.53 | 5.19 | 6.20 |
| 3.1 | 5.26 | 8.24 | 10.35 |
| 5.0 | 7.82 | 12.84 | 16.37 |
| 7.5 | 11.11 | 18.96 | 24.39 |
| 10.0 | 14.34 | 24.18 | 32.67 |
| 12.5 | 17.13 | 28.95 | 41.77 |
| 15.0 | 20.13 | 33.36 | 51.28 |
| 17.5 | 23.39 | 37.28 | 60.67 |
| 20.0 | 27.76 | 41.49 | 70.17 |

D is a sixth of the slope between a tenth and four tenths of the run, with an error from resampling the atoms. The table has it in 10⁻⁵ cm²/s, which is a tenth of an Å²/ps.

| Element | 1160 K | 1320 K | 1480 K |
| --- | --- | --- | --- |
| K | 7.27 ± 0.80 | 10.76 ± 1.28 | 12.70 ± 1.26 |
| Br | 3.05 ± 0.18 | 4.37 ± 0.20 | 7.18 ± 0.37 |
| Lu | 2.14 ± 0.25 | 3.13 ± 0.22 | 6.00 ± 0.64 |

## Ionic conductivity

If the ions moved independently with their nominal charges, σ would be Σ N q² D / (V kT), which is 16.02 S/cm when q is in e, D in Å²/ps, V in Å³ and kT in eV. At 1160 K that is 16.02 × (36 × 1² × 0.7266 + 144 × 1² × 0.3053 + 36 × 3² × 0.2141)/(10308 × 0.1000) = 2.17 S/cm. Ions that are bound in a complex move together and carry less. So the second value uses the growth of the squared total dipole, Σ q r, between 1 and 3 ps, in the place of 6 t Σ N q² D. Its error is from five blocks.

| T (K) | Independent (S/cm) | Dipole's growth over 6 t V (e²/Å ps) | Together (S/cm) |
| --- | --- | --- | --- |
| 1160 | 2.17 ± 0.14 | 5.29e-3 ± 8.61e-4 | 0.85 ± 0.14 |
| 1320 | 2.59 ± 0.11 | 7.55e-3 ± 1.64e-3 | 1.06 ± 0.23 |
| 1480 | 3.97 ± 0.25 | 8.43e-3 ± 1.24e-3 | 1.06 ± 0.16 |

## Viscosity

The viscosity is V/kT times the integral of a shear stress's correlation with itself. Five independent shear stresses were followed, each in two halves of the run, and the error is the standard error of those ten. The table has the integral in mPa s against its upper limit.

| Limit (ps) | 1160 K | 1320 K | 1480 K |
| --- | --- | --- | --- |
| 0.2 | 0.53 ± 0.03 | 0.50 ± 0.03 | 0.52 ± 0.02 |
| 0.4 | 0.54 ± 0.05 | 0.51 ± 0.03 | 0.52 ± 0.03 |
| 0.6 | 0.62 ± 0.07 | 0.55 ± 0.03 | 0.54 ± 0.03 |
| 0.8 | 0.70 ± 0.09 | 0.55 ± 0.05 | 0.54 ± 0.03 |
| 1.0 | 0.75 ± 0.10 | 0.56 ± 0.05 | 0.54 ± 0.03 |
| 1.2 | 0.75 ± 0.10 | 0.54 ± 0.06 | 0.52 ± 0.04 |
| 1.4 | 0.76 ± 0.11 | 0.52 ± 0.08 | 0.47 ± 0.05 |
| 1.6 | 0.76 ± 0.12 | 0.49 ± 0.09 | 0.46 ± 0.06 |
| 1.8 | 0.74 ± 0.12 | 0.50 ± 0.08 | 0.45 ± 0.07 |
| 2.0 | 0.72 ± 0.12 | 0.49 ± 0.09 | 0.44 ± 0.06 |
| 2.2 | 0.73 ± 0.10 | 0.51 ± 0.10 | 0.46 ± 0.07 |
| 2.4 | 0.73 ± 0.10 | 0.52 ± 0.10 | 0.48 ± 0.06 |
| 2.6 | 0.73 ± 0.12 | 0.52 ± 0.11 | 0.50 ± 0.05 |
| 2.8 | 0.73 ± 0.11 | 0.52 ± 0.11 | 0.54 ± 0.06 |
| 3.0 | 0.69 ± 0.12 | 0.53 ± 0.11 | 0.55 ± 0.08 |
| 3.2 | 0.66 ± 0.12 | 0.51 ± 0.11 | 0.54 ± 0.09 |
| 3.4 | 0.63 ± 0.12 | 0.51 ± 0.11 | 0.54 ± 0.10 |
| 3.6 | 0.65 ± 0.13 | 0.59 ± 0.11 | 0.52 ± 0.10 |
| 3.8 | 0.70 ± 0.13 | 0.52 ± 0.12 | 0.53 ± 0.12 |
| 4.0 | 0.68 ± 0.14 | 0.55 ± 0.12 | 0.52 ± 0.12 |

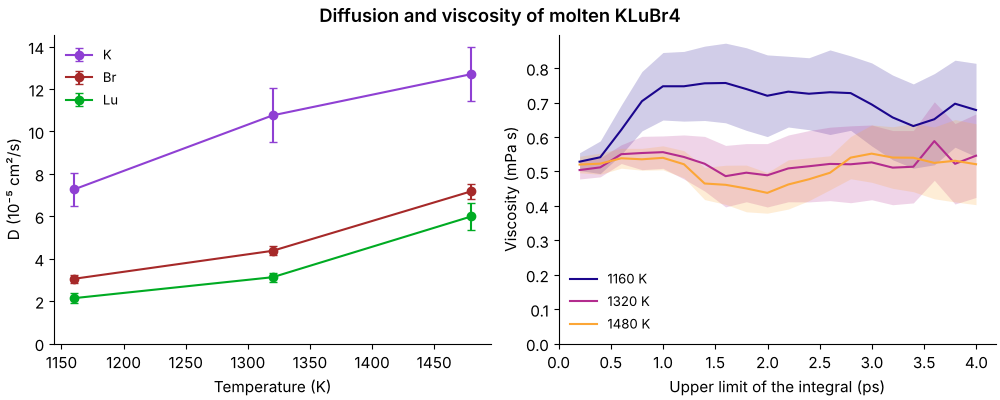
Each element's diffusion coefficient in molten KLuBr4 against temperature (left), and the Green–Kubo integral of its shear stress with its standard error (right). Its noise grows with the limit, so a viscosity is read from the first stretch that rises by under 15%, if there is one, and leaves out any later drift.

Noise grows with the limit, so the value taken is the mean over the first stretch, from 0.6, 1, 1.4 or 2 ps to twice that, in which the integral rises by under 15%. Half that stretch's change is added to its error in quadrature. Failing such a stretch the last is used, and gives only a lower limit if the rise is larger than the error. At 1160 K it is 0.74 ± 0.11 mPa s, from 1 to 2 ps. At 1320 K it is 0.55 ± 0.05 mPa s, from 0.6 to 1.2 ps. At 1480 K it is 0.53 ± 0.03 mPa s, from 0.6 to 1.2 ps.
